# Piezoelectricity, polarisation and second harmonics: Mg3Ga2B4O12, polymorph F2

The nominal charges in Mg3Ga2B4O12 are Mg +2, Ga +3, B +3 and O -2.

The state of this polymorph that was run is F2-1.

## Strained cells

The point group 1 has no inversion centre, so a strain can polarise the crystal. The relaxed cell was strained in each of the six ways, in both senses, with the atoms held at their fractional places. Each cell gave its polarisation as a Berry phase, its stress and its forces, in r²SCAN+rVV10 in our DFT code, on a mesh of 4×4×3 k-points. Shears are engineering strains, and a positive stress is a tension. The phases are along the cell's three vectors, in cycles, and only their changes mean anything. For each cell our DFT code printed the axis, the mesh, and the electronic, ionic and total phases, and returned the stress in GPa, as xx, yy, zz, yz, xz and xy, and the forces in eV/Å:

```
strain xx +1%
b1 4×4×3 -0.13538658 215.53824535 215.40285877
b2 4×4×3 0.12719095 214.94253824 215.06972919
b3 4×4×3 0.09881590 191.69123776 191.79005367
stress 5.5768 1.7152 0.5941 -0.0069 0.1471 -0.0018
B1 -0.01010 0.18238 0.00567
B2 -0.06609 -0.18290 0.00119
B3 0.10640 -0.15189 -0.02915
B4 -0.04927 0.16679 0.03818
B5 -0.00541 0.17550 -0.01061
B6 0.01807 -0.18242 -0.00106
B7 0.01967 -0.15951 -0.02788
B8 -0.10580 0.14859 0.02215
B9 0.07161 0.18373 0.00322
B10 -0.05932 -0.18887 -0.01206
B11 0.07939 -0.14057 -0.01049
B12 -0.02262 0.15768 0.02094
O1 0.29446 0.13974 -0.00549
O2 -0.27650 0.10014 -0.00227
O3 0.31068 -0.11329 -0.00407
O4 -0.01646 0.03969 0.01089
O5 0.02575 -0.02058 -0.02096
O6 0.22903 0.07431 0.00601
O7 0.03823 0.05229 -0.02136
O8 -0.23528 -0.12198 0.00409
O9 -0.22016 0.08157 -0.01708
O10 0.00331 -0.03779 -0.00413
O11 -0.30478 -0.07646 -0.00282
O12 0.32141 -0.10723 -0.01690
O13 0.28102 0.07883 -0.00459
O14 -0.33822 0.11411 0.02843
O15 0.23354 -0.09410 0.00976
O16 -0.02613 0.02672 0.01615
O17 0.01913 -0.03726 -0.00790
O18 0.25891 0.12165 0.00289
O19 -0.01270 0.03539 0.00889
O20 -0.25848 -0.12297 0.00772
O21 -0.30024 0.11558 -0.00033
O22 0.01660 -0.04009 -0.00847
O23 -0.28494 -0.08514 -0.01050
O24 0.32792 -0.11848 -0.01688
O25 0.31107 0.12791 -0.01410
O26 -0.26623 0.08994 -0.00446
O27 0.23190 -0.08216 0.01580
O28 -0.00200 0.03618 0.00769
O29 -0.02665 -0.04074 0.00992
O30 0.20746 0.07335 0.00858
O31 0.03040 0.03614 -0.00845
O32 -0.20885 -0.07489 -0.00007
O33 -0.29582 0.10274 -0.00340
O34 -0.00733 -0.04800 0.00094
O35 -0.31912 -0.13526 -0.00305
O36 0.25868 -0.09307 0.01354
Mg1 -0.04013 -0.03766 0.01941
Mg2 -0.00702 -0.02894 -0.03797
Mg3 0.01686 0.05139 -0.03867
Mg4 -0.01637 -0.03341 0.02630
Mg5 -0.00040 -0.01816 -0.03340
Mg6 0.02400 0.04940 -0.03253
Mg7 0.00263 0.02329 0.03593
Mg8 -0.03447 -0.03806 0.02515
Mg9 0.04216 0.05487 -0.03031
Ga1 0.00411 0.02369 0.03676
Ga2 -0.00947 -0.02052 0.01972
Ga3 -0.00491 -0.02157 0.02067
Ga4 -0.01193 -0.03065 -0.03847
Ga5 0.01463 0.03707 0.04290
Ga6 0.04417 -0.01603 0.01041

strain xx -1%
b1 4×4×3 -0.13558764 215.53824535 215.40265771
b2 4×4×3 0.12759992 214.94253824 215.07013816
b3 4×4×3 0.09894781 191.69123776 191.79018557
stress -5.9416 -1.7848 -0.6290 0.0100 -0.1672 0.0052
B1 0.00752 -0.20611 -0.00579
B2 0.07055 0.20535 -0.00120
B3 -0.11830 0.17355 0.03181
B4 0.06043 -0.18883 -0.04169
B5 0.00358 -0.19748 0.01217
B6 -0.01562 0.20515 0.00153
B7 -0.02973 0.18071 0.02964
B8 0.11748 -0.16990 -0.02420
B9 -0.07641 -0.20706 -0.00293
B10 0.06479 0.21274 0.01371
B11 -0.09030 0.16067 0.01119
B12 0.03301 -0.17795 -0.02221
O1 -0.31449 -0.15617 0.01056
O2 0.29909 -0.11276 -0.00172
O3 -0.33439 0.12492 0.00467
O4 0.01448 -0.03717 -0.01101
O5 -0.03076 0.01557 0.02450
O6 -0.24687 -0.08495 -0.00648
O7 -0.04001 -0.04511 0.02259
O8 0.25291 0.13552 -0.00364
O9 0.23421 -0.09410 0.01478
O10 0.00125 0.03387 0.00212
O11 0.32594 0.08745 0.00021
O12 -0.34962 0.12050 0.02087
O13 -0.30092 -0.08926 0.00801
O14 0.36644 -0.12819 -0.03282
O15 -0.24808 0.10746 -0.00703
O16 0.02379 -0.02427 -0.01618
O17 -0.02378 0.03264 0.01142
O18 -0.27726 -0.13538 -0.00321
O19 0.01736 -0.03052 -0.01198
O20 0.27731 0.13707 -0.00802
O21 0.32315 -0.12690 0.00027
O22 -0.01463 0.03756 0.00850
O23 0.30501 0.09542 0.00843
O24 -0.35547 0.13267 0.02043
O25 -0.33212 -0.14477 0.01992
O26 0.28912 -0.10194 0.00052
O27 -0.24682 0.09512 -0.01374
O28 -0.00284 -0.03222 -0.00568
O29 0.02776 0.03411 -0.01087
O30 -0.22419 -0.08330 -0.00974
O31 -0.03200 -0.02903 0.00971
O32 0.22630 0.08528 0.00040
O33 0.31896 -0.11388 0.00354
O34 0.01195 0.04397 -0.00289
O35 0.34043 0.15182 -0.00102
O36 -0.28100 0.10499 -0.01038
Mg1 0.04096 0.04051 -0.01903
Mg2 0.00765 0.03094 0.03828
Mg3 -0.01777 -0.05647 0.03802
Mg4 0.01741 0.03628 -0.02632
Mg5 0.00137 0.02002 0.03384
Mg6 -0.02481 -0.05272 0.03240
Mg7 -0.00340 -0.02526 -0.03648
Mg8 0.03556 0.04248 -0.02424
Mg9 -0.04314 -0.05979 0.02929
Ga1 -0.00601 -0.02718 -0.04153
Ga2 0.00933 0.02193 -0.02149
Ga3 0.00439 0.02321 -0.02305
Ga4 0.01374 0.03422 0.04323
Ga5 -0.01656 -0.04119 -0.04776
Ga6 -0.04596 0.01616 -0.01222

strain yy +1%
b1 4×4×3 -0.13553914 215.53824535 215.40270621
b2 4×4×3 0.12764359 214.94253824 215.07018183
b3 4×4×3 0.09880718 191.69123776 191.79004494
stress 1.7039 5.5964 0.5958 0.0042 -0.1493 -0.0001
B1 -0.02515 -0.13366 -0.00668
B2 0.03038 0.22216 -0.00896
B3 -0.05848 0.12154 -0.01622
B4 0.05864 -0.11193 0.01650
B5 -0.01549 -0.22313 0.00961
B6 0.03960 0.18402 -0.00863
B7 -0.07950 0.12727 -0.01735
B8 0.05406 -0.16869 0.03209
B9 -0.01658 -0.17140 -0.00613
B10 0.03893 0.13234 0.00656
B11 -0.07595 0.18495 -0.03431
B12 0.07425 -0.17337 0.03349
O1 0.07606 0.11692 -0.01281
O2 -0.04865 0.09285 0.00324
O3 0.10950 -0.11482 -0.00078
O4 -0.02786 0.38677 -0.01233
O5 -0.00284 -0.42144 -0.00641
O6 0.09276 0.10833 -0.00616
O7 0.01024 0.34194 0.00565
O8 -0.10948 -0.14222 -0.00225
O9 -0.07667 0.13178 0.00543
O10 0.00393 -0.33046 0.00352
O11 -0.06253 -0.07618 -0.00341
O12 0.06806 -0.05862 0.01255
O13 0.06175 0.07266 -0.00028
O14 -0.07054 0.06764 -0.01314
O15 0.07566 -0.14776 -0.01291
O16 -0.01918 0.39548 -0.01233
O17 0.00942 -0.41489 -0.00207
O18 0.11384 0.14295 0.00945
O19 -0.00171 0.43553 -0.00568
O20 -0.10078 -0.12871 -0.00157
O21 -0.10171 0.09825 -0.01855
O22 0.02430 -0.39991 0.02243
O23 -0.07459 -0.07502 0.00262
O24 0.07066 -0.06162 0.02241
O25 0.06173 0.11731 -0.00744
O26 -0.04783 0.09201 0.01072
O27 0.08468 -0.14578 -0.02113
O28 -0.00939 0.31699 0.00769
O29 -0.01128 -0.32417 -0.01601
O30 0.10180 0.12316 -0.00546
O31 0.01567 0.34605 0.01048
O32 -0.08954 -0.10903 0.01351
O33 -0.10943 0.09649 -0.00598
O34 0.01133 -0.31982 0.00324
O35 -0.07558 -0.11848 0.01032
O36 0.04800 -0.08937 -0.00231
Mg1 0.03224 0.02351 0.02158
Mg2 0.00337 0.02128 -0.03425
Mg3 -0.02663 -0.06436 -0.03469
Mg4 0.03236 0.03128 0.01685
Mg5 0.00756 0.01600 -0.03213
Mg6 -0.03197 -0.03296 -0.02537
Mg7 -0.00534 -0.01596 0.03210
Mg8 0.02747 0.05076 0.03155
Mg9 -0.02540 -0.05379 -0.04012
Ga1 -0.01236 -0.02729 0.04042
Ga2 -0.00722 -0.00533 0.01347
Ga3 -0.00828 -0.00944 0.01420
Ga4 0.00921 0.03832 -0.04546
Ga5 -0.00567 -0.03791 0.04470
Ga6 -0.01386 0.07102 0.02291

strain yy -1%
b1 4×4×3 -0.13543659 215.53824535 215.40280876
b2 4×4×3 0.12716444 214.94253824 215.06970267
b3 4×4×3 0.09895654 191.69123776 191.79019430
stress -1.7963 -5.9388 -0.6308 -0.0112 0.1651 0.0036
B1 0.02632 0.16789 0.00805
B2 -0.03370 -0.26002 0.01005
B3 0.06527 -0.15334 0.01687
B4 -0.06489 0.14350 -0.01717
B5 0.01729 0.26177 -0.01043
B6 -0.04159 -0.22173 0.01016
B7 0.08561 -0.15947 0.01838
B8 -0.06102 0.20291 -0.03505
B9 0.01865 0.20585 0.00754
B10 -0.04135 -0.16578 -0.00729
B11 0.08301 -0.21995 0.03787
B12 -0.08001 0.20851 -0.03688
O1 -0.07774 -0.11671 0.01224
O2 0.04986 -0.09060 -0.00256
O3 -0.11538 0.10858 -0.00538
O4 0.03053 -0.42938 0.01711
O5 0.00088 0.46540 0.00950
O6 -0.09946 -0.10542 0.00295
O7 -0.01169 -0.37972 -0.00680
O8 0.11797 0.14163 0.00407
O9 0.07860 -0.12904 -0.00205
O10 -0.00315 0.36879 -0.00773
O11 0.06382 0.06845 0.00923
O12 -0.07151 0.05409 -0.01505
O13 -0.06312 -0.06404 -0.00504
O14 0.07404 -0.06387 0.01586
O15 -0.07722 0.14612 0.00984
O16 0.02005 -0.43907 0.01720
O17 -0.01236 0.45955 0.00424
O18 -0.12180 -0.14277 -0.01126
O19 0.00447 -0.48084 0.00407
O20 0.10880 0.12847 0.00337
O21 0.10745 -0.09131 0.02617
O22 -0.02657 0.44301 -0.02805
O23 0.07592 0.06602 0.00265
O24 -0.07425 0.05718 -0.02542
O25 -0.06316 -0.11800 0.00646
O26 0.04908 -0.08995 -0.01020
O27 -0.08675 0.14381 0.01863
O28 0.00888 -0.35463 -0.00426
O29 0.01288 0.36062 0.01838
O30 -0.10890 -0.11974 0.00226
O31 -0.01760 -0.38345 -0.01238
O32 0.09679 0.10575 -0.01069
O33 0.11526 -0.08904 0.01263
O34 -0.01183 0.35721 -0.00745
O35 0.07688 0.11883 -0.00926
O36 -0.04936 0.08687 0.00151
Mg1 -0.03274 -0.02952 -0.02126
Mg2 -0.00391 -0.02566 0.03419
Mg3 0.02595 0.07289 0.03389
Mg4 -0.03176 -0.03722 -0.01619
Mg5 -0.00802 -0.02006 0.03265
Mg6 0.03176 0.04007 0.02456
Mg7 0.00584 0.02022 -0.03243
Mg8 -0.02757 -0.05785 -0.03123
Mg9 0.02576 0.06224 0.03986
Ga1 0.01380 0.03434 -0.04561
Ga2 0.00779 0.00412 -0.01499
Ga3 0.00910 0.00853 -0.01614
Ga4 -0.01052 -0.04577 0.05064
Ga5 0.00640 0.04509 -0.04948
Ga6 0.01424 -0.07439 -0.02536

strain zz +1%
b1 4×4×3 -0.13560143 215.53824535 215.40264392
b2 4×4×3 0.12730068 214.94253824 215.06983891
b3 4×4×3 0.09920988 191.69123776 191.79044765
stress 0.5957 0.5973 2.6617 -0.0003 0.0012 -0.0019
B1 0.00334 0.00397 0.00045
B2 0.00326 0.00362 -0.00168
B3 -0.00627 -0.00052 -0.04933
B4 0.00094 -0.00545 0.05677
B5 -0.00541 0.00056 -0.00751
B6 0.00148 -0.00467 -0.00961
B7 0.00573 0.00536 -0.04953
B8 0.00586 0.00513 0.05700
B9 0.00153 -0.00514 -0.00731
B10 -0.00446 0.00180 -0.01076
B11 0.00144 -0.00449 -0.04943
B12 -0.00737 -0.00018 0.05679
O1 -0.05302 -0.01689 -0.04635
O2 0.02309 -0.01360 0.00219
O3 -0.04708 0.03887 0.04531
O4 -0.00510 -0.03156 0.04010
O5 0.02043 0.05836 -0.04581
O6 -0.02607 -0.01175 0.00153
O7 0.01858 -0.05409 -0.00308
O8 0.02652 0.01350 0.03878
O9 0.04798 -0.02005 -0.00102
O10 -0.00060 0.02667 0.00087
O11 0.04571 0.03848 -0.00274
O12 -0.02550 0.01874 0.03908
O13 -0.04678 -0.03710 0.00259
O14 0.02282 -0.01833 -0.03775
O15 -0.05513 0.02273 0.00039
O16 -0.00795 -0.03345 0.03731
O17 0.01071 0.06136 -0.04306
O18 -0.02819 -0.00926 -0.03797
O19 -0.01201 -0.06028 0.04817
O20 0.03408 0.00796 0.03763
O21 0.04756 -0.05018 -0.04398
O22 0.00815 0.03047 -0.03901
O23 0.03974 0.04097 0.00170
O24 -0.02468 0.02144 0.03690
O25 -0.05936 -0.01373 -0.04355
O26 0.02336 -0.01161 -0.00025
O27 -0.04897 0.01061 0.00312
O28 0.00247 -0.02600 0.00099
O29 -0.00966 0.04975 0.00220
O30 -0.01850 -0.01628 -0.00021
O31 0.00828 -0.05126 0.00124
O32 0.02418 0.01400 0.00079
O33 0.04194 -0.03483 -0.04348
O34 -0.00465 0.02419 0.00038
O35 0.05279 0.01702 0.04950
O36 -0.02384 0.01431 -0.00008
Mg1 0.00021 -0.00137 -0.01488
Mg2 -0.00235 -0.00202 0.02332
Mg3 0.00027 -0.00162 0.00246
Mg4 0.00176 0.00119 -0.01340
Mg5 0.00220 -0.00159 0.02343
Mg6 -0.00157 0.00048 0.00875
Mg7 0.00031 0.00236 -0.02624
Mg8 -0.00143 0.00095 -0.00882
Mg9 0.00075 0.00087 0.00609
Ga1 -0.00421 -0.00033 -0.03102
Ga2 -0.01251 -0.01852 0.01525
Ga3 -0.01448 -0.01725 0.01463
Ga4 0.00045 0.00459 0.02710
Ga5 0.00320 -0.00239 -0.03035
Ga6 0.02602 0.03545 0.01544

strain zz -1%
b1 4×4×3 -0.13537514 215.53824535 215.40287021
b2 4×4×3 0.12749790 214.94253824 215.07003614
b3 4×4×3 0.09855645 191.69123776 191.78979421
stress -0.6273 -0.6289 -2.7820 0.0000 -0.0014 0.0023
B1 -0.00357 -0.00394 -0.00086
B2 -0.00366 -0.00355 0.00274
B3 0.00655 0.00068 0.04976
B4 -0.00108 0.00546 -0.05790
B5 0.00539 -0.00066 0.00740
B6 -0.00136 0.00449 0.01115
B7 -0.00570 -0.00537 0.05007
B8 -0.00608 -0.00555 -0.05794
B9 -0.00151 0.00512 0.00716
B10 0.00440 -0.00219 0.01241
B11 -0.00121 0.00461 0.05008
B12 0.00785 0.00049 -0.05786
O1 0.05661 0.01474 0.05046
O2 -0.02530 0.01097 -0.00505
O3 0.04700 -0.04349 -0.04923
O4 0.00314 0.03014 -0.04013
O5 -0.02467 -0.06042 0.04980
O6 0.02489 0.01496 -0.00417
O7 -0.01958 0.05837 0.00240
O8 -0.02356 -0.01500 -0.03849
O9 -0.05153 0.02144 0.00123
O10 0.00452 -0.02710 -0.00375
O11 -0.04924 -0.04077 0.00256
O12 0.02529 -0.01556 -0.03869
O13 0.05031 0.03983 -0.00199
O14 -0.02242 0.01519 0.03754
O15 0.05919 -0.02470 -0.00113
O16 0.00545 0.03185 -0.03680
O17 -0.01439 -0.06301 0.04712
O18 0.02593 0.01008 0.03816
O19 0.01630 0.06258 -0.05225
O20 -0.03186 -0.00866 -0.03739
O21 -0.04723 0.05522 0.04793
O22 -0.00639 -0.02922 0.03891
O23 -0.04308 -0.04405 -0.00245
O24 0.02414 -0.01832 -0.03651
O25 0.06297 0.01113 0.04720
O26 -0.02584 0.00866 -0.00235
O27 0.05276 -0.01162 -0.00379
O28 -0.00683 0.02632 0.00200
O29 0.01030 -0.05342 -0.00169
O30 0.01658 0.02039 -0.00252
O31 -0.00861 0.05548 -0.00181
O32 -0.02227 -0.01788 0.00205
O33 -0.04158 0.03859 0.04716
O34 0.00850 -0.02471 -0.00284
O35 -0.05673 -0.01460 -0.05333
O36 0.02618 -0.01153 0.00287
Mg1 -0.00082 0.00099 0.02234
Mg2 0.00219 0.00157 -0.02960
Mg3 -0.00117 0.00095 -0.01238
Mg4 -0.00082 -0.00155 0.02091
Mg5 -0.00185 0.00162 -0.02931
Mg6 0.00131 0.00042 -0.01685
Mg7 -0.00048 -0.00207 0.03210
Mg8 0.00142 0.00012 0.01817
Mg9 -0.00005 -0.00146 -0.01582
Ga1 0.00429 0.00010 0.03583
Ga2 0.01277 0.01940 -0.01544
Ga3 0.01526 0.01797 -0.01496
Ga4 -0.00081 -0.00456 -0.03235
Ga5 -0.00323 0.00240 0.03550
Ga6 -0.02700 -0.03736 -0.01538

strain yz +2%
b1 4×4×3 -0.13544745 215.53824535 215.40279790
b2 4×4×3 0.12772622 214.94253824 215.07026445
b3 4×4×3 0.09887963 191.69123776 191.79011739
stress -0.0358 -0.0266 -0.0697 1.5903 -0.0016 -0.3170
B1 -0.11307 -0.02940 0.00461
B2 0.05421 -0.04874 0.00255
B3 0.05170 -0.03070 -0.00852
B4 0.00561 0.04638 0.00645
B5 -0.09710 0.03248 -0.00198
B6 0.10347 -0.01877 -0.00150
B7 -0.00889 -0.05353 -0.00024
B8 -0.05711 0.07824 -0.00047
B9 -0.05821 0.00297 -0.00214
B10 0.06715 0.00882 -0.00016
B11 0.05622 -0.08519 0.00912
B12 -0.00089 0.10060 -0.00733
O1 0.02614 0.01105 -0.01559
O2 -0.01470 -0.02635 -0.01819
O3 0.02491 0.02087 0.02192
O4 0.02921 -0.01549 -0.00422
O5 -0.06736 -0.00192 0.04365
O6 0.00229 -0.00606 0.04842
O7 0.01817 0.01411 -0.03178
O8 -0.04755 -0.00440 -0.00932
O9 0.00647 -0.01280 0.01370
O10 -0.02030 -0.01090 -0.02855
O11 0.02725 -0.03877 0.04106
O12 0.00884 0.05443 0.01870
O13 -0.02031 0.03312 -0.04565
O14 -0.01816 -0.05107 -0.01102
O15 -0.00252 -0.00476 -0.00348
O16 0.03962 -0.02502 -0.00404
O17 -0.05678 -0.01316 0.06483
O18 0.04833 0.02008 0.02686
O19 0.05692 -0.01043 -0.05301
O20 -0.04162 -0.00503 -0.03500
O21 -0.00813 -0.05270 -0.04581
O22 -0.03937 0.04043 -0.00215
O23 0.02075 -0.03613 0.05304
O24 0.01877 0.06337 0.01849
O25 0.01583 0.01446 -0.00683
O26 -0.00501 -0.01925 -0.01600
O27 0.00433 -0.01347 -0.03439
O28 0.01066 0.03659 0.02486
O29 -0.02593 -0.02107 0.01919
O30 0.00846 -0.00499 0.02488
O31 0.03092 0.00387 -0.01215
O32 -0.00434 0.02126 -0.03551
O33 -0.01843 -0.03898 -0.01019
O34 -0.00995 -0.02000 -0.02935
O35 -0.02008 -0.01661 0.01027
O36 0.00665 0.03179 0.02430
Mg1 -0.00510 0.02342 -0.00412
Mg2 -0.00735 -0.06600 -0.00357
Mg3 0.01975 -0.07561 -0.00689
Mg4 -0.01304 0.01766 0.00563
Mg5 -0.00679 -0.06644 -0.00361
Mg6 0.00070 -0.03794 -0.00015
Mg7 0.00624 0.06213 0.00419
Mg8 -0.02569 0.06378 0.00328
Mg9 0.01530 -0.08323 0.00217
Ga1 0.01501 0.12001 0.00123
Ga2 0.03406 0.04666 -0.03949
Ga3 0.03863 0.04797 -0.03658
Ga4 -0.01919 -0.12677 0.00543
Ga5 0.01738 0.11856 -0.00312
Ga6 -0.05702 0.03659 0.07331

strain yz -2%
b1 4×4×3 -0.13549378 215.53824535 215.40275157
b2 4×4×3 0.12708259 214.94253824 215.06962083
b3 4×4×3 0.09887137 191.69123776 191.79010913
stress -0.0019 -0.0576 -0.0691 -1.5982 0.0060 0.3165
B1 0.11294 0.02795 -0.00461
B2 -0.05637 0.05018 -0.00227
B3 -0.04827 0.03235 0.00912
B4 -0.00739 -0.04720 -0.00728
B5 0.09799 -0.03510 0.00263
B6 -0.10344 0.02147 0.00196
B7 0.01071 0.05394 -0.00069
B8 0.05400 -0.07985 0.00063
B9 0.06020 -0.00281 0.00219
B10 -0.06818 -0.00934 0.00110
B11 -0.05304 0.08586 -0.01068
B12 -0.00016 -0.10057 0.00886
O1 -0.02070 -0.00599 0.01798
O2 0.01158 0.03112 0.01727
O3 -0.02290 -0.03167 -0.03384
O4 -0.03252 0.02614 0.00203
O5 0.06242 -0.01127 -0.03841
O6 -0.00007 0.01565 -0.05315
O7 -0.02041 0.00104 0.03243
O8 0.04551 -0.00575 0.00880
O9 -0.01141 0.01952 -0.00801
O10 0.02438 -0.00141 0.02676
O11 -0.03140 0.02923 -0.03594
O12 -0.00890 -0.05946 -0.02085
O13 0.02458 -0.02284 0.04113
O14 0.01778 0.05617 0.01411
O15 0.00832 -0.00046 -0.00230
O16 -0.04307 0.03457 0.00191
O17 0.05242 -0.00065 -0.05888
O18 -0.04622 -0.01092 -0.02678
O19 -0.05272 0.02482 0.04670
O20 0.03931 -0.00512 0.03475
O21 0.00559 0.06592 0.05871
O22 0.04239 -0.05069 0.00462
O23 -0.02524 0.02566 -0.04931
O24 -0.01811 -0.06899 -0.02145
O25 -0.01099 -0.01030 0.00813
O26 0.00255 0.02364 0.01461
O27 0.00042 0.00907 0.02928
O28 -0.01514 -0.02431 -0.02255
O29 0.02710 0.00808 -0.02056
O30 -0.00644 0.01474 -0.02903
O31 -0.03238 0.01006 0.01334
O32 0.00232 -0.03150 0.03897
O33 0.01681 0.05049 0.02173
O34 0.01437 0.00654 0.02744
O35 0.01444 0.01202 -0.01235
O36 -0.00409 -0.03675 -0.02290
Mg1 0.00863 -0.02653 0.00703
Mg2 0.00905 0.06234 0.00164
Mg3 -0.02385 0.08053 0.00352
Mg4 0.01779 -0.02111 -0.00288
Mg5 0.00778 0.06322 0.00172
Mg6 -0.00486 0.04268 -0.00315
Mg7 -0.00766 -0.05887 -0.00199
Mg8 0.02911 -0.06718 -0.00056
Mg9 -0.01801 0.08758 -0.00538
Ga1 -0.01551 -0.11538 -0.00132
Ga2 -0.03202 -0.04573 0.03848
Ga3 -0.03599 -0.04735 0.03489
Ga4 0.02018 0.12104 -0.00472
Ga5 -0.01959 -0.11331 0.00278
Ga6 0.05637 -0.04518 -0.07539

strain xz +2%
b1 4×4×3 -0.13509553 215.53824535 215.40314982
b2 4×4×3 0.12716433 214.94253824 215.06970256
b3 4×4×3 0.09888013 191.69123776 191.79011789
stress 0.2722 -0.3329 -0.0667 0.0000 1.5924 -0.0161
B1 0.02163 0.06320 0.00010
B2 -0.00631 -0.09789 0.00163
B3 -0.08326 -0.01408 0.00684
B4 0.10379 0.03794 -0.00769
B5 -0.03133 0.07798 -0.00431
B6 -0.00524 -0.04145 0.00209
B7 -0.06079 -0.07248 0.00013
B8 0.07236 -0.02316 0.00252
B9 0.02139 0.12506 0.00450
B10 -0.05229 -0.08553 -0.00259
B11 -0.02931 -0.00643 -0.00540
B12 0.05148 0.03322 0.00305
O1 -0.03047 0.05216 -0.03202
O2 -0.00307 0.00783 -0.04025
O3 -0.03509 -0.02061 -0.04267
O4 0.04263 0.03495 -0.02963
O5 -0.03780 -0.02379 0.02788
O6 -0.00783 0.02748 -0.00717
O7 -0.03779 -0.00188 0.04845
O8 0.03436 -0.04169 0.00048
O9 -0.00032 0.03611 0.02755
O10 -0.02357 -0.00440 0.02790
O11 0.00203 -0.01204 0.01303
O12 -0.02768 0.01352 0.00930
O13 -0.03116 0.00414 -0.02069
O14 0.04995 -0.00863 -0.01867
O15 -0.00742 -0.04554 -0.03439
O16 0.04586 0.02779 -0.03553
O17 -0.02811 -0.02956 0.00714
O18 -0.01168 0.05821 -0.00451
O19 0.02027 0.01609 -0.01474
O20 0.01789 -0.05616 0.02485
O21 0.02167 0.03751 0.04276
O22 -0.03382 -0.02980 0.04030
O23 0.00955 -0.00325 0.00515
O24 -0.03013 0.00627 0.01279
O25 -0.02317 0.05618 -0.03765
O26 -0.01373 0.00102 -0.03817
O27 -0.00571 -0.02459 -0.03154
O28 0.03401 0.01100 -0.01746
O29 0.01646 -0.00356 -0.03200
O30 -0.02551 0.00936 0.02054
O31 -0.02074 -0.00657 0.02304
O32 0.02985 -0.01164 -0.00052
O33 0.02497 0.01439 0.03785
O34 -0.01789 -0.01145 0.01496
O35 -0.00386 -0.06046 0.02404
O36 0.02554 -0.00278 0.03469
Mg1 0.00886 0.02237 0.00283
Mg2 -0.07808 0.00556 -0.00381
Mg3 -0.09423 -0.01233 -0.00024
Mg4 0.03678 0.02146 0.00620
Mg5 -0.06353 0.02104 0.00177
Mg6 -0.04277 -0.02408 -0.00686
Mg7 0.07132 -0.01614 0.00172
Mg8 0.06044 0.00934 -0.00421
Mg9 -0.06466 -0.01064 0.00135
Ga1 0.09957 -0.02819 -0.00555
Ga2 0.04147 0.02482 -0.01998
Ga3 0.04690 0.03043 -0.02662
Ga4 -0.10685 0.00923 0.00163
Ga5 0.11855 0.00107 0.00346
Ga6 0.04560 -0.06590 0.04238

strain xz -2%
b1 4×4×3 -0.13590489 215.53824535 215.40234046
b2 4×4×3 0.12763395 214.94253824 215.07017219
b3 4×4×3 0.09887014 191.69123776 191.79010790
stress -0.3559 0.2952 -0.0722 0.0076 -1.5976 0.0184
B1 -0.02422 -0.06110 0.00118
B2 0.00544 0.09735 -0.00026
B3 0.08156 0.01280 -0.00888
B4 -0.10273 -0.03663 0.00891
B5 0.03094 -0.07779 0.00344
B6 0.00724 0.03995 -0.00136
B7 0.05848 0.07167 -0.00041
B8 -0.07050 0.02374 -0.00195
B9 -0.02166 -0.12359 -0.00424
B10 0.05369 0.08283 0.00219
B11 0.02605 0.00613 0.00590
B12 -0.04827 -0.03260 -0.00407
O1 0.04607 -0.05522 0.04325
O2 -0.01053 -0.00924 0.03532
O3 0.04571 0.01550 0.04131
O4 -0.04345 -0.03181 0.02783
O5 0.03311 0.01743 -0.01967
O6 0.01645 -0.02400 0.00645
O7 0.03437 0.00666 -0.04886
O8 -0.04178 0.04108 -0.00352
O9 -0.01317 -0.03562 -0.03344
O10 0.02510 0.00096 -0.03119
O11 -0.01262 0.00790 -0.01727
O12 0.04135 -0.01073 -0.01083
O13 0.04280 -0.00070 0.02557
O14 -0.06237 0.00612 0.01933
O15 0.02211 0.04431 0.03961
O16 -0.04726 -0.02414 0.03455
O17 0.02441 0.02500 0.00018
O18 0.01944 -0.05767 0.00848
O19 -0.01640 -0.01086 0.00720
O20 -0.02545 0.05607 -0.02757
O21 -0.03160 -0.03277 -0.04228
O22 0.03464 0.02667 -0.03922
O23 -0.02057 -0.00130 -0.00950
O24 0.04274 -0.00356 -0.01299
O25 0.03898 -0.05913 0.04888
O26 -0.00120 -0.00254 0.03489
O27 0.01985 0.02342 0.03622
O28 -0.03557 -0.00729 0.02011
O29 -0.01415 -0.00187 0.03321
O30 0.03448 -0.00542 -0.02080
O31 0.01848 0.01256 -0.02440
O32 -0.03818 0.00854 0.00151
O33 -0.03464 -0.01016 -0.03720
O34 0.01943 0.00842 -0.01759
O35 -0.01129 0.06288 -0.03539
O36 -0.01107 0.00464 -0.03087
Mg1 -0.01356 -0.01951 0.00010
Mg2 0.07642 -0.00198 0.00198
Mg3 0.09662 0.00663 -0.00258
Mg4 -0.04027 -0.01887 -0.00388
Mg5 0.06247 -0.01770 -0.00335
Mg6 0.04686 0.02075 0.00378
Mg7 -0.06991 0.01285 0.00004
Mg8 -0.06345 -0.00411 0.00695
Mg9 0.06839 0.00481 -0.00493
Ga1 -0.09823 0.02356 0.00571
Ga2 -0.04070 -0.02147 0.01780
Ga3 -0.04545 -0.02716 0.02473
Ga4 0.10552 -0.00430 -0.00159
Ga5 -0.11728 -0.00622 -0.00342
Ga6 -0.05163 0.06586 -0.04308

strain xy +2%
b1 4×4×3 -0.13591029 215.53824535 215.40233506
b2 4×4×3 0.12748477 214.94253824 215.07002301
b3 4×4×3 0.09886474 191.69123776 191.79010251
stress -0.0872 -0.1296 -0.0224 -0.3135 -0.0133 4.0061
B1 0.42544 -0.06787 -0.01977
B2 -0.35385 0.06892 -0.01507
B3 -0.34290 -0.11073 0.02440
B4 0.36033 0.13389 -0.00108
B5 0.35231 -0.07437 -0.00105
B6 -0.40291 0.12699 0.01817
B7 -0.32423 -0.17609 -0.02297
B8 0.32535 0.07746 -0.02356
B9 0.37847 -0.01338 0.01991
B10 -0.42628 0.06608 -0.00062
B11 -0.28630 -0.12202 0.00377
B12 0.31045 0.14179 0.01866
O1 0.26507 0.18500 0.02294
O2 0.19905 -0.17801 -0.00373
O3 -0.30404 0.26185 0.01083
O4 0.10049 -0.08385 0.01109
O5 -0.10090 -0.02287 -0.02163
O6 0.21999 0.19811 -0.00337
O7 0.13635 0.05887 -0.02811
O8 -0.27834 -0.21899 -0.03454
O9 0.23603 -0.19433 0.01358
O10 -0.11690 0.06760 0.00177
O11 -0.17650 -0.19886 0.03163
O12 -0.22004 0.17585 0.02238
O13 0.16339 0.18328 -0.03118
O14 0.23238 -0.19345 -0.01974
O15 -0.26280 0.21372 -0.01865
O16 0.09221 -0.07635 0.02646
O17 -0.10266 -0.01535 -0.00513
O18 0.28727 0.23300 0.03627
O19 0.10968 0.02236 0.00524
O20 -0.29609 -0.22081 -0.02893
O21 0.30734 -0.26890 0.00876
O22 -0.10699 0.08565 -0.01729
O23 -0.15669 -0.18870 0.03074
O24 -0.25196 0.20742 0.00726
O25 0.28021 0.18896 0.02104
O26 0.16919 -0.15106 -0.01918
O27 -0.23640 0.19102 0.00299
O28 0.10854 -0.06553 -0.00669
O29 -0.13301 -0.05657 0.01608
O30 0.20259 0.19434 0.00390
O31 0.13466 0.05578 -0.01231
O32 -0.20906 -0.18465 0.00167
O33 0.28264 -0.24149 -0.01306
O34 -0.12124 0.07198 0.01431
O35 -0.27157 -0.19805 -0.02421
O36 -0.19015 0.16417 0.00640
Mg1 -0.09191 0.05846 0.01003
Mg2 -0.06392 0.00750 -0.00198
Mg3 0.09426 -0.06628 0.00870
Mg4 -0.07170 0.08338 -0.00282
Mg5 -0.03911 0.02179 0.00455
Mg6 0.11799 -0.07316 -0.00727
Mg7 0.05250 -0.01487 -0.00182
Mg8 -0.06585 0.05061 -0.00744
Mg9 0.11350 -0.03830 -0.00143
Ga1 0.04730 -0.03269 -0.01008
Ga2 -0.06143 -0.03760 0.03440
Ga3 -0.06671 -0.03952 0.03640
Ga4 -0.06041 0.01983 0.00171
Ga5 0.07865 -0.00942 0.00369
Ga6 0.00923 0.01848 -0.07499

strain xy -2%
b1 4×4×3 -0.13506454 215.53824535 215.40318081
b2 4×4×3 0.12731904 214.94253824 215.06985727
b3 4×4×3 0.09888696 191.69123776 191.79012472
stress -0.0738 -0.1229 -0.0140 0.3200 0.0210 -4.0176
B1 -0.41969 0.04241 0.01990
B2 0.35422 -0.04315 0.01453
B3 0.34985 0.13408 -0.02127
B4 -0.37166 -0.15824 -0.00400
B5 -0.35044 0.04706 0.00315
B6 0.39598 -0.09921 -0.01785
B7 0.33793 0.20140 0.02754
B8 -0.33076 -0.10228 0.02110
B9 -0.37933 -0.01018 -0.01898
B10 0.42226 -0.04266 0.00203
B11 0.29481 0.14722 -0.00153
B12 -0.32233 -0.16814 -0.02254
O1 -0.28246 -0.20867 -0.01611
O2 -0.18480 0.15719 -0.00043
O3 0.28061 -0.24507 -0.00949
O4 -0.09349 0.07614 -0.01389
O5 0.09870 0.02759 0.02539
O6 -0.23807 -0.21502 0.00087
O7 -0.14161 -0.06080 0.03143
O8 0.29932 0.24292 0.03646
O9 -0.22125 0.17368 -0.01568
O10 0.11252 -0.06255 0.00029
O11 0.19379 0.21462 -0.03381
O12 0.20393 -0.15564 -0.01745
O13 -0.17914 -0.19896 0.03503
O14 -0.21468 0.17333 0.01464
O15 0.24749 -0.19279 0.02106
O16 -0.08502 0.06998 -0.02948
O17 0.10003 0.02010 0.00764
O18 -0.30962 -0.25719 -0.03884
O19 -0.10787 -0.02764 -0.00707
O20 0.31749 0.24367 0.03121
O21 -0.28343 0.25038 -0.00886
O22 0.10032 -0.07819 0.01945
O23 0.17399 0.20553 -0.03434
O24 0.23288 -0.18561 -0.00307
O25 -0.29710 -0.21078 -0.01567
O26 -0.15742 0.13121 0.01457
O27 0.22144 -0.17183 -0.00055
O28 -0.10379 0.06036 0.00419
O29 0.13720 0.05832 -0.01748
O30 -0.22028 -0.21215 -0.00597
O31 -0.13950 -0.05770 0.01404
O32 0.22582 0.20136 -0.00012
O33 -0.25999 0.22461 0.01227
O34 0.11730 -0.06598 -0.01255
O35 0.28993 0.22143 0.01910
O36 0.17697 -0.14302 -0.00273
Mg1 0.09075 -0.05216 -0.01027
Mg2 0.06333 -0.00316 0.00289
Mg3 -0.09262 0.05847 -0.00980
Mg4 0.07031 -0.07783 0.00335
Mg5 0.03812 -0.01774 -0.00321
Mg6 -0.11681 0.06653 0.00732
Mg7 -0.05157 0.01070 0.00046
Mg8 0.06429 -0.04332 0.00820
Mg9 -0.11243 0.02978 0.00141
Ga1 -0.04544 0.02641 0.00294
Ga2 0.06315 0.03963 -0.03780
Ga3 0.06896 0.04195 -0.04045
Ga4 0.05940 -0.01340 0.00494
Ga5 -0.07836 0.00275 -0.01033
Ga6 -0.01211 -0.01971 0.07419
```

A change of one cycle is a polarisation of one electron's charge times that vector over the volume. For the strain zz the phases change by -0.00023, -0.00020, 0.00065 over 2%. Multiplying by the unstrained vectors, dividing by 552.87 Å³ and by the strain, and taking 1 e/Å² as 16.022 C/m² gives 0.000, 0.000, 0.009 C/m² along x, y and z. Here and below a 3×6 matrix has the polarisation along x, y and z as rows and the strains xx, yy, zz, yz, xz and xy as columns. With the atoms held, and averaged over the symmetry, the piezoelectric tensor e in C/m² is:

```
-0.001   0.001   0.000   0.002   0.003  -0.005
-0.005   0.004   0.000   0.003  -0.002   0.001
-0.002  -0.002   0.009   0.000   0.000   0.000
```

Real atoms don't stay put. The strain's forces on them, Λ, shift them by Φ⁻¹Λ, where Φ is the force constants, and the Born charges turn those shifts into a polarisation. The shifts, in Å for a strain of 1, are the following for one atom of each site, along x, y and z:

| Site | xx | yy | zz | yz | xz | xy |
| --- | --- | --- | --- | --- | --- | --- |
| B1 | 0.33 0.52 -0.07 | 0.08 -0.30 0.08 | 0.08 0.05 0.08 | -0.21 0.14 0.06 | 0.14 0.13 -0.01 | 0.55 0.05 -0.05 |
| B2 | 0.19 -0.32 -0.27 | 0.14 0.48 -0.23 | 0.05 0.03 -0.12 | 0.08 -0.29 0.02 | -0.29 -0.14 0.01 | -0.32 0.12 -0.02 |
| B3 | -0.07 0.05 0.08 | -0.09 -0.09 -0.19 | -0.04 -0.02 -0.40 | 0.08 -0.07 0.07 | -0.10 -0.04 0.01 | 0.01 -0.11 -0.01 |
| B4 | 0.07 -0.14 0.26 | 0.03 0.05 0.13 | 0.04 -0.04 0.69 | -0.02 0.19 0.06 | 0.29 0.05 -0.01 | -0.14 0.08 -0.05 |
| B5 | -0.22 0.54 0.03 | -0.09 -0.27 0.01 | -0.05 0.05 -0.16 | -0.13 0.16 -0.02 | 0.12 0.14 -0.03 | 0.50 -0.08 0.06 |
| B6 | -0.05 -0.52 -0.09 | 0.02 0.08 -0.15 | -0.02 -0.09 -0.25 | 0.16 -0.31 0.00 | -0.27 -0.12 0.01 | -0.47 -0.01 -0.01 |
| B7 | 0.10 0.08 -0.23 | -0.01 0.08 0.15 | 0.01 0.05 -0.40 | 0.02 -0.06 -0.12 | -0.12 -0.10 -0.02 | 0.10 -0.05 0.02 |
| B8 | 0.01 -0.10 0.00 | 0.08 0.22 0.39 | 0.02 0.05 0.68 | -0.08 0.28 -0.14 | 0.22 0.00 -0.03 | -0.07 0.03 0.04 |
| B9 | 0.07 0.38 0.19 | -0.10 -0.76 0.05 | 0.02 -0.06 -0.05 | -0.13 0.10 -0.04 | 0.17 0.14 0.05 | 0.37 -0.03 -0.03 |
| B10 | -0.39 -0.33 -0.26 | 0.00 0.49 -0.23 | -0.08 0.02 -0.47 | 0.17 -0.27 -0.02 | -0.33 -0.13 -0.02 | -0.34 0.00 0.06 |
| B11 | 0.15 0.04 0.01 | -0.08 -0.10 -0.11 | 0.02 -0.02 -0.41 | 0.07 -0.13 0.05 | -0.04 -0.04 0.02 | 0.03 0.00 -0.02 |
| B12 | -0.18 -0.12 0.33 | 0.01 0.05 0.08 | -0.04 -0.03 0.67 | -0.01 0.26 0.07 | 0.23 0.07 0.03 | -0.13 -0.01 0.02 |
| O1 | 0.75 0.29 0.05 | 0.13 0.68 -0.43 | -0.05 -0.07 -0.29 | 0.10 -0.31 -0.17 | -0.33 -0.03 -0.12 | 0.15 0.24 0.02 |
| O2 | -0.63 0.53 -0.15 | 0.19 0.44 0.19 | 0.03 -0.07 -0.08 | -0.01 -0.12 0.00 | 0.00 0.08 -0.27 | 0.39 -0.17 0.16 |
| O3 | 0.88 0.17 -0.03 | 0.28 -0.40 0.18 | -0.13 -0.06 0.47 | -0.11 0.21 0.16 | 0.05 0.05 -0.26 | 0.15 0.46 -0.02 |
| O4 | 0.37 -0.17 -0.21 | 0.26 1.21 0.42 | -0.03 -0.03 0.49 | 0.05 0.25 -0.01 | 0.26 0.04 -0.08 | -0.16 -0.15 -0.04 |
| O5 | 0.43 -0.19 -0.38 | 0.07 -0.57 -0.17 | -0.04 0.16 -0.29 | -0.08 -0.27 0.19 | -0.31 -0.13 0.01 | -0.50 0.03 -0.02 |
| O6 | 0.64 -0.02 0.01 | 0.36 -0.16 -0.05 | -0.11 0.01 -0.10 | -0.05 0.00 0.37 | -0.09 0.05 0.05 | 0.38 0.41 -0.31 |
| O7 | 0.40 0.44 -0.17 | 0.05 0.70 -0.03 | 0.17 -0.04 -0.15 | -0.19 0.16 -0.15 | 0.11 0.07 0.13 | 0.57 0.17 -0.24 |
| O8 | -0.77 -0.23 0.16 | -0.43 0.13 -0.12 | 0.05 -0.04 0.52 | -0.04 0.24 0.08 | 0.26 -0.01 -0.08 | -0.57 -0.37 0.08 |
| O9 | -0.48 -0.16 -0.33 | -0.10 0.60 0.04 | 0.11 -0.04 0.22 | 0.08 -0.29 0.01 | -0.30 -0.04 0.14 | 0.12 -0.18 -0.11 |
| O10 | -0.42 0.17 0.20 | -0.14 -0.96 -0.02 | 0.08 0.09 -0.21 | -0.08 -0.05 -0.32 | -0.05 -0.01 0.15 | -0.17 0.14 0.09 |
| O11 | -0.57 0.45 0.00 | 0.10 -0.46 0.07 | 0.09 0.24 -0.06 | -0.09 0.05 0.14 | 0.15 0.08 0.12 | 0.24 -0.25 0.07 |
| O12 | 0.71 -0.79 0.15 | -0.08 -0.21 -0.06 | 0.00 0.05 0.64 | 0.01 0.25 0.02 | 0.22 0.02 0.03 | -0.52 0.16 -0.15 |
| O13 | 0.66 -0.15 0.09 | 0.06 0.24 -0.14 | -0.07 -0.16 0.14 | 0.09 -0.29 -0.15 | -0.30 -0.14 -0.16 | -0.14 0.34 -0.06 |
| O14 | -0.78 0.59 0.24 | 0.10 0.35 -0.07 | 0.00 -0.07 -0.51 | -0.01 -0.16 0.03 | 0.00 0.01 -0.06 | 0.39 -0.25 0.14 |
| O15 | 0.37 0.24 0.19 | -0.09 -0.75 0.00 | -0.20 0.00 -0.24 | -0.11 0.14 0.06 | 0.12 0.02 -0.18 | 0.09 0.29 0.11 |
| O16 | 0.26 -0.23 -0.06 | 0.18 1.10 0.23 | -0.08 -0.08 0.65 | 0.12 0.19 0.06 | 0.26 0.04 -0.10 | 0.03 -0.14 0.10 |
| O17 | 0.14 -0.38 -0.14 | 0.10 -0.95 0.10 | -0.13 0.04 -0.36 | 0.10 -0.30 0.31 | -0.33 -0.12 -0.09 | -0.43 -0.04 0.10 |
| O18 | 0.79 0.12 -0.24 | 0.43 -0.01 0.29 | -0.04 0.02 -0.37 | 0.06 -0.04 0.04 | -0.18 0.10 0.01 | 0.51 0.35 -0.08 |
| O19 | -0.24 0.40 0.26 | 0.10 0.76 0.00 | 0.12 -0.08 0.23 | -0.01 0.12 -0.25 | 0.17 0.12 0.00 | 0.57 -0.01 -0.05 |
| O20 | -0.68 -0.16 0.35 | -0.34 0.12 -0.09 | 0.08 0.00 0.50 | -0.02 0.17 -0.13 | 0.32 -0.13 0.05 | -0.56 -0.33 0.19 |
| O21 | -0.74 -0.31 0.01 | -0.11 0.29 -0.24 | 0.17 0.00 -0.39 | 0.12 -0.36 -0.16 | -0.20 -0.02 0.25 | -0.10 -0.45 -0.04 |
| O22 | -0.32 0.11 0.20 | -0.26 -1.12 -0.25 | 0.02 0.03 -0.46 | -0.10 -0.05 0.00 | -0.11 -0.04 0.18 | -0.02 0.16 -0.09 |
| O23 | -0.91 0.16 -0.27 | -0.25 -0.22 0.25 | 0.02 0.14 -0.30 | -0.07 0.17 0.16 | 0.14 0.13 0.09 | 0.14 -0.34 0.13 |
| O24 | 0.74 -0.57 -0.05 | -0.11 -0.26 0.14 | -0.02 0.09 0.57 | 0.03 0.34 -0.07 | 0.15 -0.04 0.07 | -0.46 0.26 -0.18 |
| O25 | 0.37 0.00 -0.36 | -0.15 0.90 -0.10 | -0.12 -0.17 -0.61 | 0.12 -0.17 -0.11 | -0.38 0.05 -0.21 | 0.09 0.15 0.09 |
| O26 | -0.57 0.73 -0.36 | 0.20 0.41 0.38 | 0.02 -0.07 -0.08 | 0.02 -0.04 -0.08 | -0.09 0.03 -0.28 | 0.44 -0.05 0.06 |
| O27 | 0.61 0.09 0.39 | 0.19 -0.84 -0.26 | -0.08 -0.03 -0.20 | -0.08 0.08 -0.09 | 0.17 0.07 -0.11 | -0.10 0.22 0.11 |
| O28 | 0.51 -0.22 -0.15 | 0.13 1.03 0.17 | -0.06 -0.08 0.21 | 0.01 0.22 0.29 | 0.19 -0.01 -0.04 | 0.01 -0.10 -0.17 |
| O29 | -0.19 -0.25 -0.02 | 0.15 -0.50 -0.16 | -0.11 0.10 -0.01 | 0.09 -0.30 0.12 | -0.26 -0.08 -0.10 | -0.47 -0.13 0.16 |
| O30 | 0.68 0.08 0.21 | 0.44 -0.17 0.02 | -0.09 0.03 -0.14 | -0.01 -0.06 0.16 | -0.07 -0.03 0.21 | 0.41 0.44 -0.14 |
| O31 | 0.08 0.27 0.10 | 0.05 0.25 0.24 | 0.11 -0.16 -0.16 | 0.01 0.10 -0.09 | 0.09 0.08 0.06 | 0.61 0.11 -0.14 |
| O32 | -0.61 -0.12 -0.11 | -0.38 0.31 0.18 | 0.13 -0.04 0.25 | 0.06 0.21 -0.32 | 0.21 0.01 -0.16 | -0.44 -0.44 0.32 |
| O33 | -1.01 -0.13 -0.15 | -0.41 0.24 -0.13 | 0.08 0.03 -0.59 | 0.09 -0.36 -0.06 | -0.28 -0.09 0.26 | 0.10 -0.32 -0.08 |
| O34 | -0.53 0.10 0.24 | -0.21 -1.04 -0.17 | 0.05 0.04 -0.02 | -0.01 -0.10 -0.19 | -0.06 -0.02 0.05 | -0.01 0.13 0.14 |
| O35 | -0.66 0.02 0.23 | -0.07 -0.91 0.26 | 0.07 0.13 0.38 | -0.12 0.08 0.08 | 0.19 -0.04 0.15 | -0.08 -0.15 -0.01 |
| O36 | 0.50 -0.68 0.47 | -0.19 -0.35 -0.29 | -0.03 0.08 0.11 | 0.01 0.21 0.06 | 0.21 -0.05 0.29 | -0.51 0.07 -0.13 |
| Mg1 | -0.31 -0.20 0.61 | 0.24 0.14 0.71 | 0.01 0.00 -0.18 | -0.02 0.11 0.04 | 0.06 0.07 0.02 | -0.29 0.35 0.02 |
| Mg2 | -0.07 -0.63 -0.46 | 0.10 0.59 -0.33 | -0.02 0.01 0.21 | -0.01 -0.36 -0.01 | -0.41 0.04 -0.04 | -0.67 0.00 0.02 |
| Mg3 | 0.13 0.31 -1.03 | -0.22 -0.32 -0.83 | 0.03 0.02 0.45 | 0.04 -0.16 0.08 | -0.24 -0.04 0.03 | 0.20 -0.07 0.01 |
| Mg4 | -0.18 -0.21 0.77 | 0.28 0.18 0.67 | 0.00 0.02 -0.15 | -0.03 0.07 0.00 | 0.12 0.05 -0.04 | -0.08 0.30 0.03 |
| Mg5 | -0.16 -0.45 -0.36 | 0.10 0.44 -0.44 | -0.04 -0.03 0.18 | -0.02 -0.43 -0.04 | -0.40 0.04 0.01 | -0.49 0.20 0.05 |
| Mg6 | 0.24 0.28 -0.67 | -0.20 -0.19 -0.69 | 0.00 -0.02 0.33 | 0.03 -0.03 -0.05 | 0.00 -0.09 0.03 | 0.21 -0.35 -0.09 |
| Mg7 | 0.12 0.57 0.41 | -0.08 -0.54 0.38 | 0.04 0.01 -0.22 | 0.02 0.34 0.02 | 0.33 -0.05 0.02 | 0.64 -0.11 -0.05 |
| Mg8 | -0.23 -0.17 0.91 | 0.23 0.28 0.85 | 0.00 -0.02 -0.34 | -0.06 0.25 -0.04 | 0.26 0.00 0.04 | -0.24 0.08 -0.06 |
| Mg9 | 0.23 0.18 -0.79 | -0.16 -0.27 -0.91 | -0.04 0.00 0.54 | 0.07 -0.16 -0.02 | -0.13 0.00 -0.07 | 0.38 -0.16 0.08 |
| Ga1 | 0.15 0.45 0.14 | -0.19 -0.37 0.25 | -0.01 0.04 -0.25 | 0.02 0.50 0.02 | 0.47 -0.05 -0.03 | 0.37 -0.22 -0.01 |
| Ga2 | 0.11 -0.10 -0.02 | -0.12 -0.03 0.01 | -0.05 -0.09 -0.05 | 0.02 0.02 -0.06 | 0.03 0.03 -0.04 | -0.24 -0.12 0.14 |
| Ga3 | -0.09 -0.19 0.05 | -0.22 -0.11 0.13 | -0.15 -0.11 -0.03 | 0.07 0.06 -0.08 | 0.04 0.10 -0.12 | -0.29 -0.20 0.28 |
| Ga4 | -0.14 -0.52 -0.19 | 0.15 0.46 -0.25 | 0.02 -0.02 0.21 | -0.03 -0.57 0.03 | -0.54 -0.01 0.03 | -0.40 0.12 -0.05 |
| Ga5 | 0.13 0.60 0.19 | -0.12 -0.60 0.14 | 0.00 -0.01 -0.26 | 0.02 0.42 -0.03 | 0.46 0.02 0.01 | 0.57 -0.02 0.04 |
| Ga6 | 0.32 -0.16 0.08 | -0.04 0.54 -0.05 | 0.19 0.19 -0.06 | -0.12 0.02 0.13 | 0.04 -0.11 0.16 | 0.08 -0.06 -0.41 |

They add this to e, in C/m²:

```
 0.051  -0.055  -0.002  -0.004   0.036  -0.024
-0.027   0.020   0.000   0.034   0.002  -0.052
-0.026  -0.026   0.022   0.002   0.001  -0.002
```

So the whole tensor is:

```
 0.050  -0.054  -0.002  -0.002   0.039  -0.029
-0.031   0.024   0.000   0.038   0.000  -0.052
-0.028  -0.028   0.031   0.002   0.001  -0.002
```

Its largest entry has a size of 0.05 ± 0.01 C/m². None of the tests changes it in these digits. With the field's response in HSE06 instead it is 0.05 C/m², which the error bar leaves out.

The same shifts lower the elastic constants by ΛᵀΦ⁻¹Λ/V, from a mean of 475.0 GPa for C₁₁, C₂₂ and C₃₃ with the atoms held to 351.5. At zero field, in GPa, they are:

```
402.1  131.5   79.3   -2.9   17.4   -1.2
131.5  402.3   78.8    3.3  -16.7   -0.4
 79.3   78.8  250.0    0.4    0.8   -0.5
 -2.9    3.3    0.4   68.7   -0.3  -16.4
 17.4  -16.7    0.8   -0.3   68.9   -2.7
 -1.2   -0.4   -0.5  -16.4   -2.7  134.7
```

The response to a stress is d = e C⁻¹, in pC/N:

```
 0.16  -0.16  -0.01  -0.06   0.48  -0.21
-0.11   0.09   0.00   0.46   0.04  -0.33
-0.08  -0.08   0.18   0.03   0.01  -0.01
```

Over all directions, the largest longitudinal coefficient, the charge on two faces for a force across them, is 0.3 ± 0.1 pC/N, along (0.86, -0.17, 0.49). None of the tests changes it in these digits. With the field's response in HSE06 instead it is 0.3 pC/N, which the error bar leaves out. The strained cells' mesh, cutoff and step weren't tested, and aren't in these error bars. In Kelvin's form, which doubles the shear constants, the lowest eigenvalue of the elastic constants is 129.0 GPa.

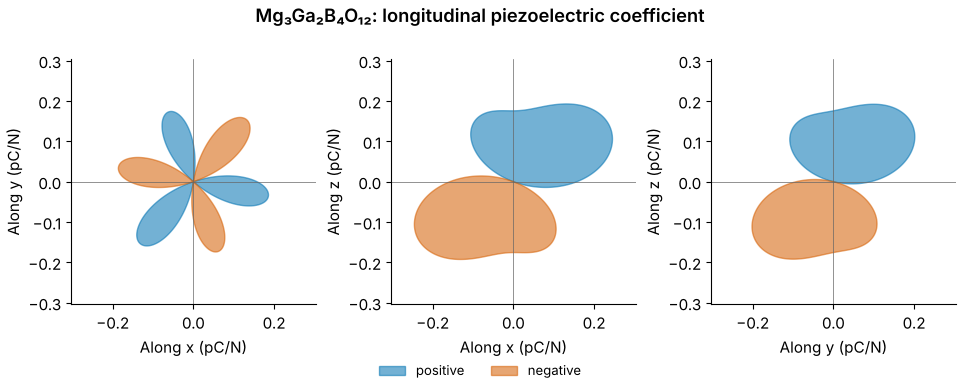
The longitudinal piezoelectric coefficient of polymorph F2 of Mg3Ga2B4O12 in the three Cartesian planes. The distance from the centre is its size along that direction, and the colour its sign. A plane that looks empty has almost none.

## Polarisation

The point group 1 is polar. A polarisation has a meaning only against a non-polar reference, and the nearest centrosymmetric arrangement that was found in this cell needs an atom to move by 1.96 Å, so none is given.

## Second harmonics

Third-order perturbation theory in r²SCAN gives the electrons' static second-order susceptibility, half of which is the second-harmonic tensor. In pm/V, with the harmonic's polarisation as rows and the pump's pairs xx, yy, zz, yz, xz and xy as columns, it returned the susceptibility:

```
-0.0396   0.0300   0.0009   0.0024   0.0925   0.0862
 0.0862  -0.0863  -0.0019   0.0951   0.0024   0.0300
 0.0925   0.0951  -0.2233  -0.0019   0.0009   0.0024
```

Halved and averaged over the symmetry, that is:

```
-0.020   0.015   0.000   0.001   0.046   0.043
 0.043  -0.043  -0.001   0.048   0.001   0.015
 0.046   0.048  -0.112  -0.001   0.000   0.001
```

The largest static second-harmonic coefficient is d₃₃ = -0.1116 ± 0.0003 pm/V, and the root mean square for a powder is 0.0639. That error bar is the program's own estimate, and leaves out the cutoff and the relaxation's tolerance, which can matter more. These are the limits at long wavelength. The indices' dispersion, which decides whether the phases can be matched, isn't included.

The error bars are numerical, and rounded up. They leave out the functional's own error, which is usually the larger, and all effects of temperature.

These are this log's own runs. The modes and the unstrained crystal's tensors are from those of the earlier logs, whose wall times name their builds.

```
Our DFT code, r²SCAN+rVV10, the stress and forces of a strained cell: 63 atoms (P1 at rest), 4×4×3 k-points, 500 eV, 24 s (median of 12 runs) on one NVIDIA H100 GPU
```

## Limits

All values are at 0 K, for a single domain.
